# Raman spectra of a single crystal: Rb9Ca5Sn4H27, polymorph S10

The nominal charges in Rb9Ca5Sn4H27 are Rb +1, Ca +2, Sn +2 and H -1.

The modes are from r²SCAN+rVV10, and the response to a field from r²SCAN, in our DFT code.

A single crystal shows a mode's Raman tensor entry by entry. With the laser polarised along i and the analyser along j, a line's area goes as the square of the entry ij, summed over a degenerate mode's partners, times (ν₀ − ν)⁴ (n + 1)/ν, as in a powder. The tensors are those calculated for the Raman spectrum, in the Cartesian axes of the relaxed cell, and are printed in its log.

The largest area is that of the mode at 139 cm⁻¹ (A) in the geometry yy, where the squared entry is 22.5042 Å⁴/amu. With that as 100, at 532 nm and 300 K, the areas are:

| cm⁻¹ | Symmetry | xx | yy | zz | yz | xz | xy |
| --- | --- | --- | --- | --- | --- | --- | --- |
| 24.1 | A | 0.0 | 8.9 | 0.2 | 1.9 | 0.0 | 0.2 |
| 27.0 | A | 0.3 | 0.0 | 0.5 | 0.0 | 0.1 | 0.5 |
| 27.9 | A | 0.0 | 3.0 | 0.1 | 0.8 | 0.6 | 1.9 |
| 29.0 | A | 0.2 | 2.0 | 0.2 | 0.2 | 0.5 | 5.0 |
| 30.2 | A | 1.5 | 0.1 | 1.9 | 0.5 | 0.3 | 0.0 |
| 33.8 | A | 4.6 | 0.0 | 0.3 | 6.0 | 0.0 | 0.1 |
| 35.7 | A | 0.2 | 0.4 | 0.1 | 0.1 | 0.2 | 12.6 |
| 41.5 | A | 0.8 | 2.4 | 0.1 | 2.5 | 0.1 | 0.2 |
| 44.4 | A | 0.1 | 10.0 | 0.0 | 1.8 | 0.1 | 0.8 |
| 45.2 | A | 0.8 | 4.0 | 1.4 | 7.6 | 0.0 | 0.4 |
| 47.3 | A | 0.0 | 0.8 | 0.0 | 0.9 | 0.0 | 9.2 |
| 48.3 | A | 0.2 | 0.4 | 4.6 | 0.1 | 0.2 | 2.2 |
| 52.0 | A | 0.3 | 7.5 | 0.2 | 0.5 | 0.2 | 3.3 |
| 52.7 | A | 0.1 | 3.4 | 0.4 | 0.5 | 0.1 | 3.7 |
| 54.9 | A | 0.2 | 0.9 | 0.2 | 0.0 | 0.0 | 0.0 |
| 57.1 | A | 0.1 | 1.1 | 1.5 | 6.2 | 0.2 | 0.1 |
| 57.7 | A | 0.0 | 2.3 | 0.3 | 0.2 | 0.0 | 0.0 |
| 60.8 | A | 0.1 | 1.6 | 0.4 | 0.2 | 0.0 | 0.3 |
| 61.0 | A | 0.2 | 0.5 | 4.5 | 2.5 | 0.2 | 0.5 |
| 63.2 | A | 0.0 | 0.0 | 0.5 | 0.4 | 0.1 | 0.1 |
| 68.1 | A | 0.6 | 0.8 | 1.4 | 4.9 | 0.1 | 0.4 |
| 69.6 | A | 0.1 | 0.1 | 0.1 | 1.7 | 0.3 | 0.4 |
| 70.2 | A | 0.5 | 2.7 | 2.1 | 1.0 | 0.3 | 1.3 |
| 71.5 | A | 0.1 | 2.1 | 1.6 | 7.4 | 0.2 | 0.3 |
| 72.7 | A | 0.1 | 0.1 | 0.3 | 0.0 | 1.0 | 2.6 |
| 73.1 | A | 1.6 | 0.2 | 1.0 | 1.6 | 0.0 | 0.1 |
| 76.2 | A | 0.6 | 4.5 | 0.1 | 0.2 | 0.2 | 0.0 |
| 77.4 | A | 0.0 | 0.0 | 0.2 | 0.2 | 0.0 | 1.7 |
| 80.3 | A | 0.0 | 0.3 | 0.0 | 0.2 | 0.0 | 0.0 |
| 81.6 | A | 0.0 | 0.2 | 0.2 | 1.4 | 0.0 | 0.0 |
| 83.5 | A | 0.3 | 1.8 | 0.7 | 0.4 | 0.0 | 0.9 |
| 86.0 | A | 0.2 | 1.0 | 0.7 | 0.7 | 0.0 | 0.9 |
| 86.8 | A | 0.2 | 0.1 | 6.3 | 4.0 | 0.0 | 0.3 |
| 88.1 | A | 1.0 | 3.4 | 0.2 | 0.1 | 0.0 | 0.5 |
| 89.4 | A | 0.0 | 3.5 | 11.3 | 7.4 | 0.0 | 0.0 |
| 93.6 | A | 0.0 | 1.1 | 2.2 | 1.1 | 0.1 | 2.1 |
| 97.4 | A | 1.0 | 0.0 | 1.6 | 0.0 | 0.1 | 6.6 |
| 112.5 | A | 0.0 | 0.0 | 0.3 | 0.1 | 0.0 | 0.2 |
| 116.7 | A | 0.0 | 0.3 | 0.1 | 0.4 | 0.0 | 0.0 |
| 135.1 | A | 0.2 | 0.2 | 0.0 | 0.0 | 0.0 | 0.0 |
| 138.9 | A | 0.1 | 100.0 | 0.3 | 2.6 | 0.0 | 0.0 |
| 140.5 | A | 0.0 | 5.9 | 0.1 | 0.0 | 0.0 | 0.0 |
| 146.4 | A | 0.0 | 0.6 | 0.0 | 0.0 | 0.0 | 0.0 |
| 149.2 | A | 0.0 | 36.5 | 0.1 | 2.5 | 0.0 | 0.0 |
| 154.9 | A | 0.1 | 2.5 | 0.9 | 0.0 | 0.0 | 0.0 |
| 161.6 | A | 0.1 | 0.8 | 0.7 | 0.0 | 0.0 | 0.0 |
| 176.1 | A | 0.1 | 15.1 | 6.8 | 1.7 | 0.0 | 1.3 |
| 177.3 | A | 0.1 | 0.0 | 0.1 | 0.1 | 0.0 | 0.1 |
| 195.8 | A | 0.0 | 1.4 | 0.6 | 0.0 | 0.6 | 3.4 |
| 201.1 | A | 0.2 | 0.0 | 0.1 | 0.0 | 0.0 | 0.1 |
| 204.8 | A | 0.0 | 0.3 | 0.0 | 0.2 | 0.5 | 0.0 |
| 207.2 | A | 0.0 | 0.1 | 0.0 | 0.1 | 0.0 | 0.1 |
| 215.1 | A | 0.0 | 0.0 | 0.1 | 0.0 | 0.0 | 0.1 |
| 221.0 | A | 0.5 | 8.7 | 0.0 | 1.5 | 0.1 | 0.8 |
| 228.3 | A | 0.0 | 1.0 | 0.3 | 1.3 | 0.4 | 0.1 |
| 231.6 | A | 0.2 | 0.0 | 0.0 | 0.0 | 0.0 | 0.0 |
| 254.2 | A | 0.1 | 0.0 | 0.2 | 0.0 | 0.0 | 0.0 |
| 291.2 | A | 0.0 | 0.6 | 1.1 | 1.0 | 0.0 | 0.0 |
| 299.7 | A | 0.3 | 0.5 | 0.4 | 4.5 | 0.0 | 0.6 |
| 314.8 | A | 0.5 | 0.2 | 1.1 | 1.1 | 0.6 | 0.2 |
| 326.2 | A | 0.0 | 0.5 | 0.0 | 0.1 | 0.0 | 0.0 |
| 369.6 | A | 0.0 | 1.9 | 0.2 | 0.0 | 0.0 | 2.1 |
| 401.0 | A | 0.2 | 0.1 | 0.1 | 0.0 | 0.0 | 0.0 |
| 412.1 | A | 0.0 | 0.0 | 2.1 | 0.0 | 0.3 | 0.0 |
| 415.3 | A | 2.6 | 0.9 | 1.6 | 0.0 | 0.1 | 0.0 |
| 421.6 | A | 0.0 | 0.0 | 0.0 | 0.1 | 0.1 | 0.0 |
| 425.7 | A | 0.6 | 2.9 | 2.1 | 0.1 | 0.1 | 0.0 |
| 450.2 | A | 0.2 | 3.6 | 0.0 | 0.3 | 0.4 | 1.4 |
| 457.8 | A | 0.0 | 3.2 | 0.0 | 0.0 | 0.0 | 0.1 |
| 464.0 | A | 0.3 | 4.0 | 0.6 | 0.7 | 0.0 | 0.4 |
| 469.4 | A | 0.2 | 2.7 | 0.2 | 1.7 | 0.0 | 0.1 |
| 488.4 | A | 0.6 | 0.1 | 1.7 | 0.1 | 0.1 | 0.1 |
| 490.7 | A | 0.4 | 1.5 | 0.3 | 0.1 | 0.0 | 0.6 |
| 505.8 | A | 0.3 | 2.3 | 6.1 | 0.0 | 0.0 | 0.2 |
| 511.9 | A | 0.0 | 0.0 | 0.0 | 0.0 | 0.1 | 0.0 |
| 528.5 | A | 0.0 | 0.0 | 0.8 | 0.0 | 0.1 | 0.1 |
| 535.2 | A | 0.0 | 3.9 | 2.3 | 0.3 | 0.0 | 0.3 |
| 549.8 | A | 0.2 | 0.9 | 0.0 | 0.0 | 0.1 | 0.0 |
| 562.8 | A | 0.1 | 2.3 | 0.0 | 2.9 | 0.0 | 0.1 |
| 564.4 | A | 0.0 | 0.6 | 0.0 | 0.0 | 0.1 | 0.0 |
| 569.3 | A | 0.7 | 0.6 | 5.2 | 0.9 | 0.0 | 0.0 |
| 573.6 | A | 0.0 | 0.3 | 0.0 | 0.0 | 0.0 | 0.0 |
| 582.0 | A | 0.5 | 0.1 | 0.6 | 2.4 | 0.1 | 0.3 |
| 586.2 | A | 0.2 | 1.8 | 0.1 | 0.0 | 0.0 | 0.0 |
| 598.8 | A | 0.3 | 23.3 | 1.7 | 4.4 | 0.0 | 0.0 |
| 614.1 | A | 0.0 | 11.8 | 0.7 | 0.3 | 0.0 | 0.0 |
| 616.6 | A | 0.0 | 2.1 | 1.1 | 0.9 | 0.3 | 0.1 |
| 630.0 | A | 0.0 | 5.9 | 1.1 | 0.1 | 0.0 | 0.0 |
| 636.0 | A | 0.1 | 0.3 | 0.0 | 0.0 | 0.1 | 0.0 |
| 685.6 | A | 0.1 | 0.4 | 0.2 | 0.1 | 0.0 | 0.0 |
| 696.9 | A | 0.0 | 0.1 | 0.2 | 0.3 | 0.0 | 0.0 |
| 713.3 | A | 0.0 | 5.1 | 1.0 | 0.0 | 0.0 | 0.0 |
| 741.4 | A | 0.1 | 0.0 | 0.0 | 0.1 | 0.0 | 0.2 |
| 745.7 | A | 0.5 | 0.4 | 0.2 | 0.0 | 0.2 | 0.0 |
| 755.2 | A | 0.3 | 0.0 | 0.0 | 0.1 | 0.5 | 0.0 |
| 757.2 | A | 0.2 | 0.1 | 0.6 | 0.3 | 1.3 | 0.0 |
| 762.5 | A | 1.0 | 0.5 | 0.0 | 0.4 | 0.1 | 0.0 |
| 771.7 | A | 1.8 | 0.2 | 0.1 | 0.3 | 0.1 | 0.1 |
| 775.0 | A | 0.0 | 1.0 | 0.5 | 0.1 | 0.0 | 0.0 |
| 788.1 | A | 0.0 | 0.0 | 0.0 | 0.1 | 0.2 | 0.1 |
| 792.5 | A | 0.4 | 0.0 | 0.1 | 0.0 | 0.1 | 0.0 |
| 793.4 | A | 0.4 | 0.2 | 0.1 | 0.0 | 0.2 | 0.1 |
| 806.3 | A | 0.0 | 0.4 | 0.0 | 0.0 | 0.1 | 0.2 |
| 818.9 | A | 0.0 | 0.1 | 0.0 | 0.0 | 0.0 | 0.0 |
| 831.0 | A | 0.1 | 0.0 | 0.0 | 0.0 | 0.0 | 0.0 |
| 839.0 | A | 0.1 | 0.0 | 0.0 | 0.0 | 0.0 | 0.0 |
| 863.8 | A | 0.0 | 0.0 | 0.6 | 0.0 | 0.0 | 0.0 |
| 880.1 | A | 0.0 | 0.3 | 0.0 | 0.0 | 0.0 | 0.1 |
| 886.4 | A | 0.2 | 0.0 | 0.2 | 0.0 | 0.0 | 0.0 |
| 908.3 | A | 0.2 | 0.0 | 0.1 | 0.0 | 0.1 | 0.0 |
| 922.1 | A | 0.0 | 0.3 | 0.1 | 0.0 | 0.0 | 0.0 |
| 948.5 | A | 0.0 | 0.2 | 0.1 | 0.0 | 0.0 | 0.0 |
| 954.8 | A | 0.0 | 0.1 | 0.0 | 0.0 | 0.0 | 0.0 |
| 975.8 | A | 0.1 | 0.0 | 1.4 | 0.0 | 0.0 | 0.0 |
| 1012.7 | A | 1.4 | 1.6 | 2.9 | 0.0 | 0.0 | 0.0 |
| 1036.0 | A | 0.4 | 0.5 | 1.0 | 0.0 | 0.0 | 0.0 |
| 1069.4 | A | 0.1 | 0.1 | 0.0 | 0.0 | 0.0 | 0.0 |
| 1119.0 | A | 0.1 | 0.0 | 0.0 | 0.0 | 0.0 | 0.0 |
| 1121.9 | A | 0.4 | 0.3 | 0.1 | 0.0 | 0.1 | 0.0 |
| 1189.2 | A | 0.1 | 0.1 | 0.0 | 0.0 | 0.0 | 0.0 |
| 1207.1 | A | 0.1 | 0.1 | 0.0 | 0.0 | 0.0 | 0.0 |
| 1251.3 | A | 0.0 | 0.0 | 0.5 | 0.0 | 0.0 | 0.0 |
| 1488.7 | A | 0.1 | 0.0 | 8.3 | 0.2 | 0.3 | 0.0 |
| 1499.0 | A | 0.1 | 0.3 | 0.4 | 0.0 | 5.3 | 0.0 |
| 1520.8 | A | 5.5 | 1.0 | 5.4 | 0.1 | 0.0 | 0.0 |
| 1550.2 | A | 8.6 | 0.1 | 0.1 | 0.2 | 0.5 | 0.9 |
| 1557.6 | A | 2.1 | 3.3 | 32.3 | 0.0 | 0.1 | 0.0 |
| 1580.6 | A | 20.7 | 0.2 | 0.7 | 0.1 | 0.2 | 0.0 |
| 1588.9 | A | 1.1 | 0.1 | 1.0 | 0.5 | 4.3 | 0.7 |
| 1617.9 | A | 5.5 | 6.9 | 9.3 | 3.3 | 1.4 | 0.1 |
| 4214.4 | A | 0.3 | 44.8 | 1.1 | 2.7 | 0.0 | 1.8 |
| 4233.1 | A | 0.3 | 9.9 | 2.9 | 1.4 | 0.1 | 0.0 |

The polar modes' values are for transverse waves, and a geometry that makes a longitudinal or an oblique wave would shift them.

The Raman tensors are static ones, which hold for a laser well below the crystal's electronic transitions. On its k-mesh, r²SCAN+rVV10 gives a gap of 1.92 eV and a smallest direct gap of 1.93 eV. The r²SCAN run for the field gives a gap of 1.97 eV on its own mesh. HSE06 gives 2.35 eV, on the mesh of its run in a field. The laser's 2.33 eV lies within the range of these gaps, so the light may be absorbed, and the scattering may be resonant or nearly so.

These gaps are only a guide to where absorption starts, since semilocal functionals tend to make gaps too small, a k-mesh can miss the band edges, and excitons are left out. The modes' frequencies and symmetries don't depend on the laser, but the strengths are those of scattering far from resonance, and a spectrum measured with this laser may have different ones.

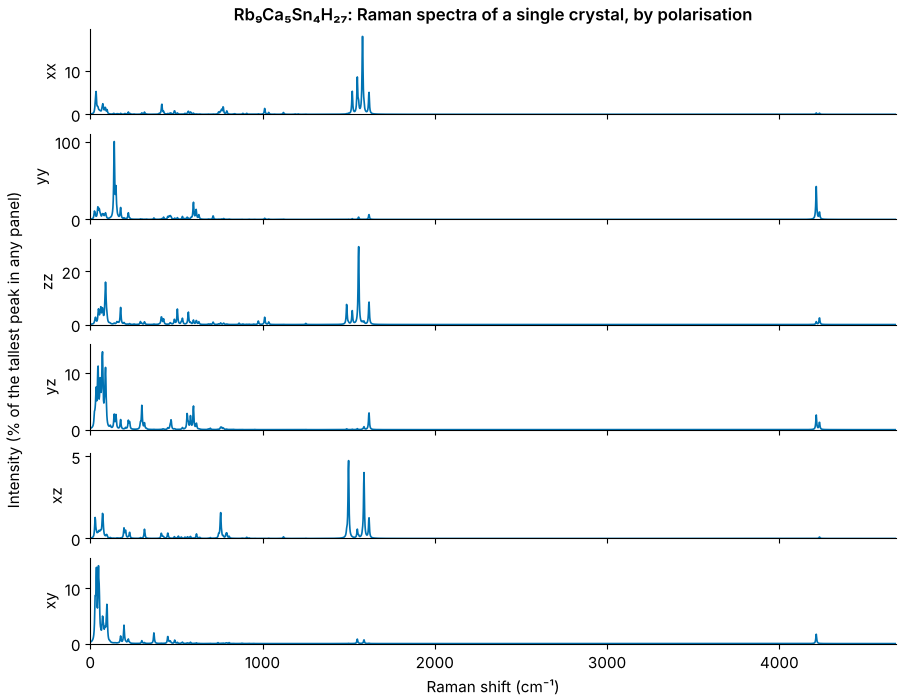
The Raman spectra of a single crystal of polymorph S10 of Rb9Ca5Sn4H27 at 532 nm and 300 K, with resonance left out. Each panel's two letters are the Cartesian axes along which the incoming and the scattered light are polarised, and each has its own scale. Lines are drawn 6 cm⁻¹ wide.
